# The vibrations of MgHg2B12O21

The nominal charges in MgHg2B12O21 are Mg +2, Hg +2, B +3 and O -2. These are the harmonic vibrations of its low states, in a learned interatomic potential.

## S1, at 0.0 meV/atom

Harmonic phonons, in a supercell of 72 atoms: the mean frequency is 19.54 THz and the highest 46.08 THz.
This small supercell only interpolates most wave vectors, so imaginary modes in it are weak evidence of instability. They came out at q = (0, 0.5, 0.5), 1.55i THz (its cell is too large to follow); q = (0.5, 0, 0), 1.36i THz (its cell is too large to follow); q = (0, 0, 0.5), 1.19i THz (its cell is too large to follow); q = (0.5, 0, 0.5), 0.64i THz (its cell is too large to follow).
On the mesh, 0.5% of the modes came out below 0.3i THz. Imaginary modes count as real in what follows.
The zero-point energy is 121.3 meV/atom. The vibrational free energy is 100.3 meV/atom at 300 K and -54.8 at 900 K, with entropies of 1.68 and 4.08 k per atom.

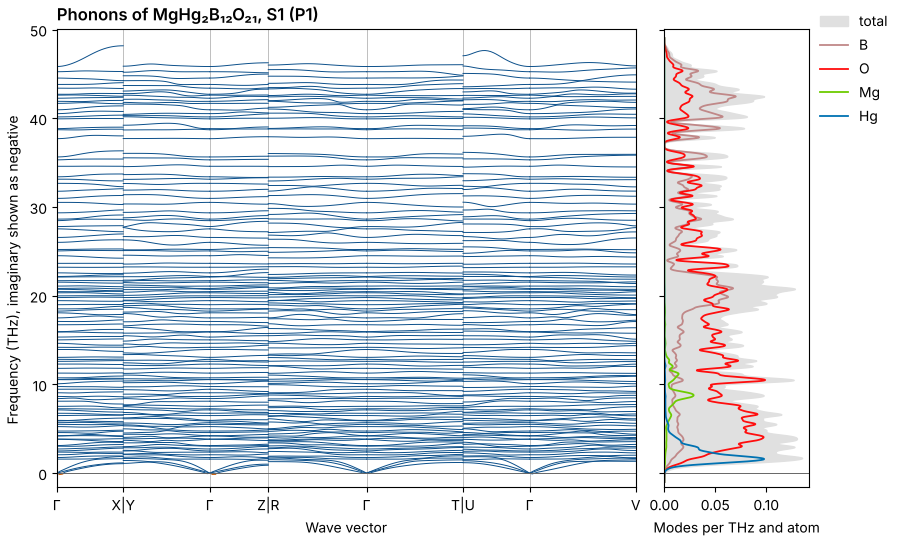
The phonon dispersion of S1, the lowest state, and its density of states by element, from finite displacements in a supercell of 1152 atoms in the learned potential, with no splitting of longitudinal and transverse optical modes at Γ. No branch is imaginary by more than 0.1i THz. The search's smaller supercell had given 1.55i THz at q = (0, 0.5, 0.5), which this one doesn't bear out. The top tenth of the frequency range, which ends near 48.1 THz, is 67% B and 33% O by kinetic energy, and the lowest 15% of the modes are 52% O and 34% Hg.

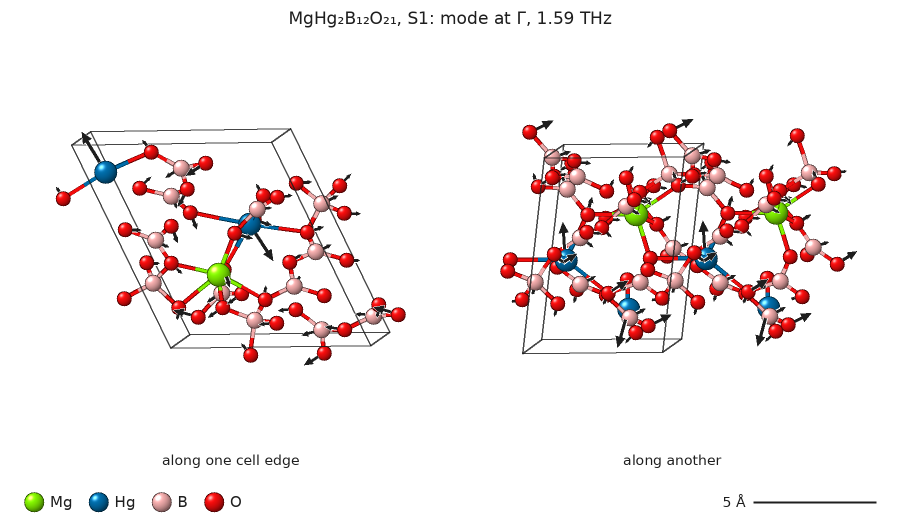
The lowest optical mode at Γ, in S1: 1.59 THz (53 cm⁻¹). By kinetic energy it is 87% Hg and 10% O. The arrows give the atoms' displacements, much enlarged and seen along two edges of the cell. Those under 15% of the largest are left out.

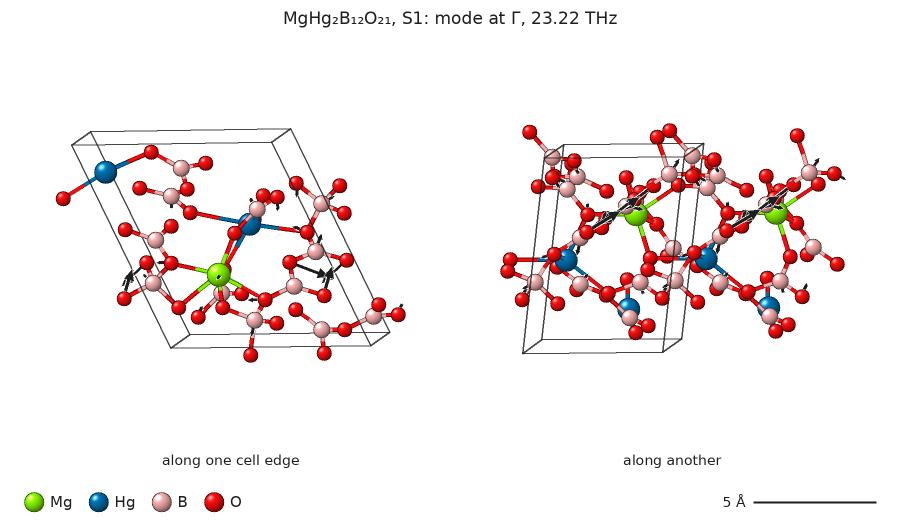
The mode at Γ in which O carries most of the motion, in S1: 23.22 THz (774 cm⁻¹). By kinetic energy it is 92% O. The arrows give the atoms' displacements, much enlarged and seen along two edges of the cell. Those under 15% of the largest are left out.

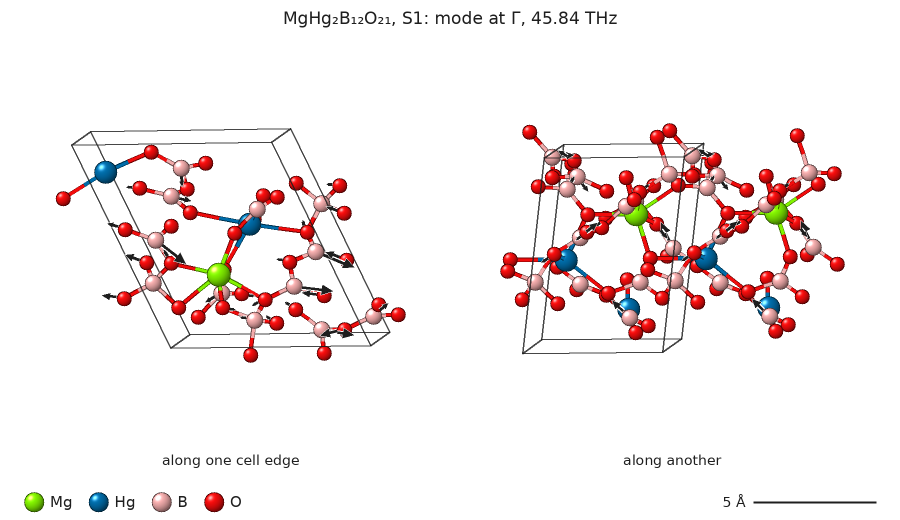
The highest mode at Γ, in S1: 45.84 THz (1529 cm⁻¹). By kinetic energy it is 67% B and 33% O. The arrows give the atoms' displacements, much enlarged and seen along two edges of the cell. Those under 15% of the largest are left out.

## S2, at +1.4 meV/atom

Harmonic phonons, in a supercell of 144 atoms: the mean frequency is 19.38 THz and the highest 43.83 THz.
This small supercell only interpolates most wave vectors, so imaginary modes in it are weak evidence of instability. They came out at q = (0, 0, 0.5), 2.09i THz (its cell is too large to follow).
The zero-point energy is 120.2 meV/atom. The vibrational free energy is 103.4 meV/atom at 300 K and -40.5 at 900 K, with entropies of 1.45 and 3.87 k per atom.

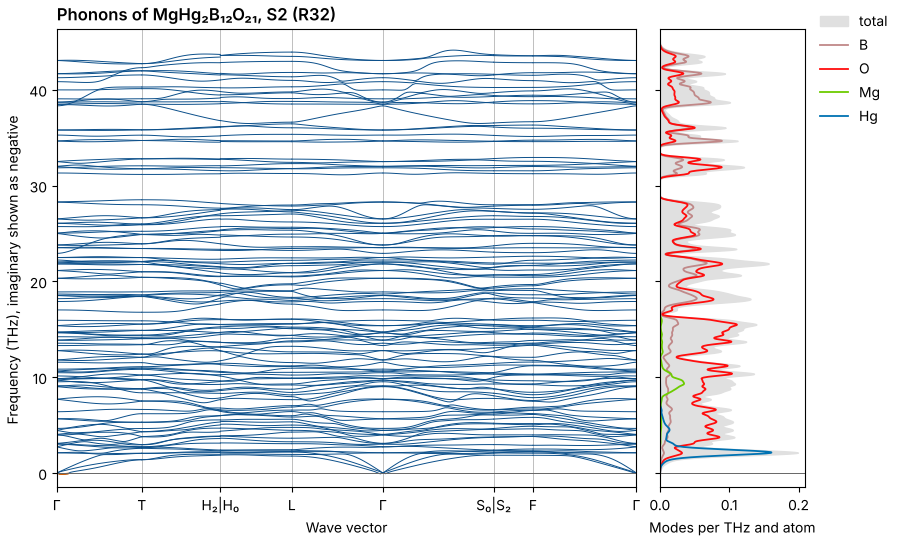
The phonon dispersion of S2, at +1.4 meV/atom, and its density of states by element, from finite displacements in a supercell of 1152 atoms in the learned potential, with no splitting of longitudinal and transverse optical modes at Γ. A branch dips to 0.11i THz, but only where it is interpolated: at the wave vectors that the supercell holds, none is imaginary. The search's smaller supercell had given 2.09i THz at q = (0, 0, 0.5), which this one doesn't bear out. The top tenth of the frequency range, which ends near 44.6 THz, is 65% B and 34% O by kinetic energy, and the lowest 15% of the modes are 54% O and 36% Hg.

## S3, at +3.4 meV/atom

Harmonic phonons, in a supercell of 108 atoms: the mean frequency is 19.25 THz and the highest 44.34 THz.
This small supercell only interpolates most wave vectors, so imaginary modes in it are weak evidence of instability. They came out at q = (0, 0.5, 0.5), 2.16i THz (its cell is too large to follow); q = (0, 0, 0.5), 1.63i THz (its cell is too large to follow); q = (0, 0.5, 0), 1.63i THz (its cell is too large to follow).
On the mesh, 0.6% of the modes came out below 0.3i THz. Imaginary modes count as real in what follows.
The zero-point energy is 119.5 meV/atom. The vibrational free energy is 101.5 meV/atom at 300 K and -45.7 at 900 K, with entropies of 1.51 and 3.94 k per atom.

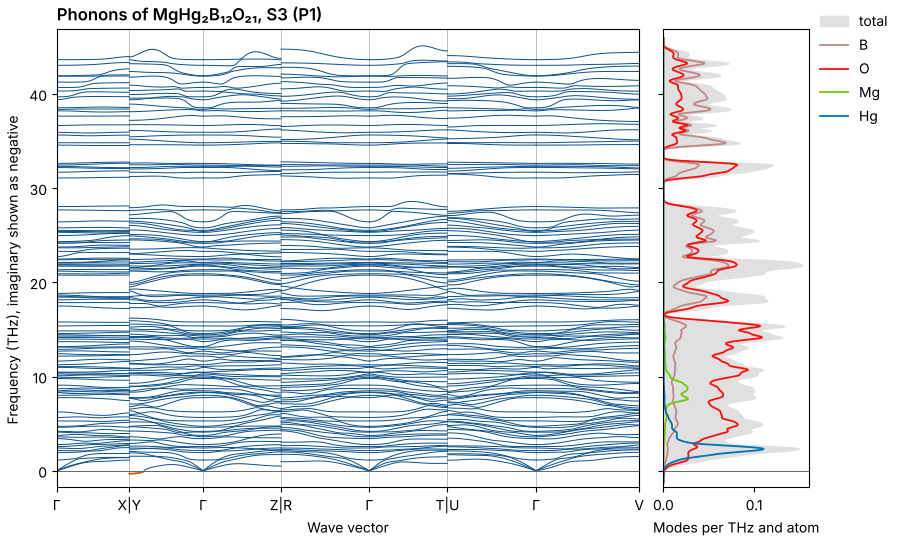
The phonon dispersion of S3, at +3.4 meV/atom, and its density of states by element, from finite displacements in a supercell of 1152 atoms in the learned potential, with no splitting of longitudinal and transverse optical modes at Γ. Branches fall to 0.31i THz, though under 0.05% of the mesh's modes lie below 0.3i THz, so it is dynamically unstable. The top tenth of the frequency range, which ends near 45.1 THz, is 64% B and 36% O by kinetic energy.

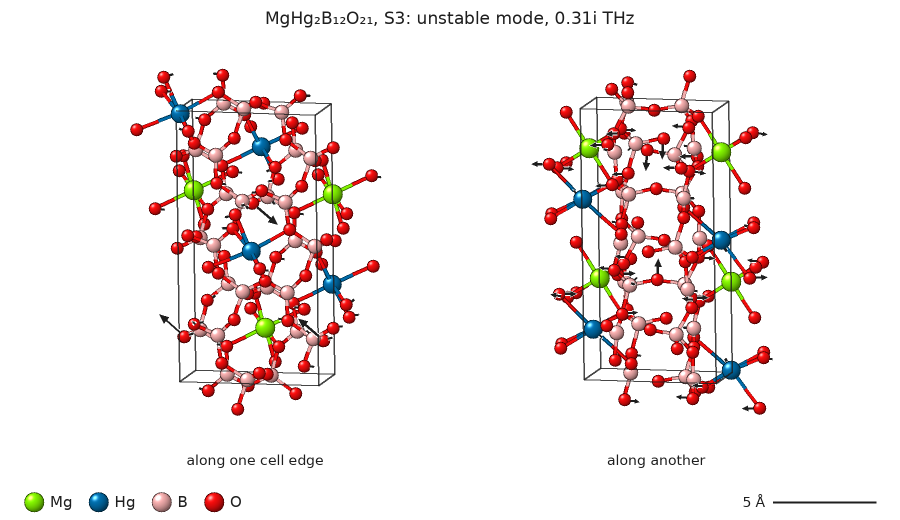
The softest mode of S3 among the wave vectors that the supercell holds, 0.31i THz at q = (0, 0, 0.5) in the primitive cell's axes, which is 69% O and 25% Hg by kinetic energy. Moved along it and relaxed, the structure gained nothing. The arrows give the atoms' displacements, much enlarged and seen along two edges of the cell. Those under 15% of the largest are left out.
